# The electronic properties of each polymorph of K2Tl2Ag2Sn9Au3Cl27

The nominal charges in K2Tl2Ag2Sn9Au3Cl27 are K +1, Tl +1, Ag +1, Sn +2, Au +1 and Cl -1. A search with a learned interatomic potential found its low states, of which a few were chosen to stand for the rest. The states were relaxed in DFT (VASP 6.6.1, r²SCAN+rVV10, PAW, a cutoff of 600 eV, no spin-orbit coupling and no U), keeping their symmetry. They were picked by the potential's energies, as the lowest states of the close polymorphs and of some unlike ones, with samples of the orderings, so some low states are left out. The relaxations used a coarser k-mesh than the final energies and bands. A structure is given by its space group, its conventional cell in Å and degrees, and one atom of each site, with its Wyckoff position and fractional coordinates. Wave vectors and meshes refer to the primitive cell that was calculated, which isn't always the one printed. An atom's neighbours are those within 1.2 times the distance of its nearest, with each distance scaled by the two atoms' covalent radii, and any within the sum of those radii.

The states, with their space group (at a looser tolerance than in the listed structures), their energy in meV per atom above the lowest in DFT and in the learned potential, their volume in Å³/atom, and their r²SCAN+rVV10 gap in eV:
S1 (an ordered state of polymorph S2), P1: 0.0, 0.0, 29.03, 2.33 (3.79 in the hybrid)
S2 (an ordered state), P1: +0.1, +0.1, 28.99, 2.35 (3.81 in the hybrid)
S6 (an ordered state), P1: +0.5, +0.8, 28.93, 2.33 (3.78 in the hybrid)
F1-1 (one ordering of polymorph F1), P1: +0.8, +0.7, 28.98, 2.19 (3.63 in the hybrid), not fully relaxed
S4 (an ordered state of polymorph S2), P1: +0.9, +0.7, 29.11, 2.35 (3.80 in the hybrid)
F1-6 (an ordering of polymorph F1), P1: +1.9, +1.9, 28.70, 2.14 (3.56 in the hybrid)
S13 (an ordered state), P1: +2.2, +2.3, 29.09, 2.26 (3.73 in the hybrid)
S19 (an ordered state of polymorph S13), P1: +2.9, +3.0, 29.18, 2.33 (3.80 in the hybrid)
F1-15 (an ordering of polymorph F1), P1: +3.5, +4.4, 28.81, 2.14 (3.59 in the hybrid)
S25 (an ordered state), P1: +3.5, +3.2, 28.86, 2.39 (3.85 in the hybrid)
S27 (an ordered state), P1: +3.7, +3.5, 29.08, 2.44 (3.95 in the hybrid)
S32 (an ordered state of polymorph S37), P1: +5.3, +4.1, 29.41, 2.29 (3.74 in the hybrid)
S156 (an ordered state), P1: +5.4, +10.0, 28.44, 2.45 (3.97 in the hybrid)
S35 (an ordered state), P1: +5.4, +4.4, 29.45, 2.34 (3.87 in the hybrid)
S37 (an ordered state), P1: +5.8, +4.5, 29.38, 2.27 (3.71 in the hybrid)
S153 (an ordered state), P1: +6.0, +9.9, 28.42, 2.39 (3.87 in the hybrid)
F1-51 (an ordering of polymorph F1), P1: +6.3, +6.7, 28.92, 2.01 (3.43 in the hybrid), not fully relaxed
S168 (an ordered state), P1: +7.7, +10.4, 28.61, 2.44 (3.97 in the hybrid)
S192 (an ordered state), P1: +8.6, +11.0, 28.12, 2.65 (4.18 in the hybrid), not fully relaxed
F1-SQS (a special quasirandom structure of polymorph F1), P1: +50.2, +54.6, 29.07, 2.21 (3.63 in the hybrid)
The hybrid's share of exact exchange is 1/ε∞. For S192, F1-SQS, S2, S4, F1-1, F1-15, F1-6, F1-51, S6, S153, S168, S13, S19, S25, S156, S27, S32, S37 and S35 it was taken from another low structure's ε∞. Any other ordering takes its framework's.

The polymorphs in DFT, with the static energy of the lowest state calculated for each, in meV per atom above the lowest of all and then against the competing mixture:
S2: 0.0, +76.1
S6: +0.5, +76.6
F1: +0.8, +76.9
S13: +2.2, +78.2
S25: +3.5, +79.6
S27: +3.7, +79.8
S37: +5.3, +81.4
S35: +5.4, +81.5
S156: +5.4, +81.5
S153: +6.0, +82.1
S168: +7.7, +83.7
S192: +8.6, +84.7
In static DFT K2Tl2Ag2Sn9Au3Cl27 lies 76.1 meV/atom above AgCl, Tl2SnCl6, SnCl2, AgAu3 and K2SnCl6, which are DFT's lowest mixture of the solids that the potential put in a mixture at any temperature. With the potential's free energies shifted by DFT, the lowest polymorph with DFT and its free energy above the products in meV per atom are S2 at +76.3 at 100 K, S6 at +74.2 at 300 K, S153 at +72.6 at 450 K, S153 at +69.5 at 600 K and S153 at +88.1 at 900 K. On that basis, at 100, 300 and 450 K K2Tl2Ag2Sn9Au3Cl27 is unstable, and would split into AgAu3, AgCl, K2SnCl6, SnCl2 and Tl2SnCl6; at 600 K it is unstable, and would split into AgAu, AgAu3, K2SnCl6, SnCl2, Tl2SnCl6 and SnCl4 gas; at 900 K it is unstable, and would split into AgAu, AgAu3, K2SnCl6, Tl2SnCl6, SnCl2 gas and SnCl4 gas.

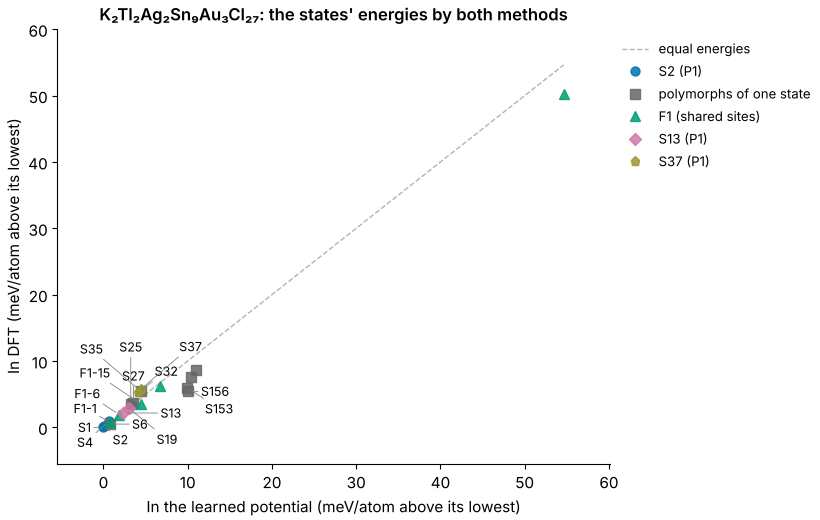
The static energies of the 20 states calculated in r²SCAN+rVV10 against the learned potential's, by polymorph. Both put S1 lowest. After a common shift the two differ by 1.8 meV/atom, as a root mean square.

## Each polymorph's properties

Each polymorph has its own properties, averaged over its own orderings and no others. An ordering's share is the potential's, for all the orderings that it stands for, times the Boltzmann factor of what DFT changes in the energy of its cell. Where one ordering's DFT energy is rough, its polymorph keeps the potential's shares, and DFT moves no weight. An error of 1 meV per atom in a large cell is several kT, so DFT's shares can fall on one ordering by chance, and the average under the potential's own shares follows in brackets. The spread is that over the orderings. The polymorphs' properties are for static structures, with no thermal expansion and no shift of the gap by vibrations.

Polymorph S2 at 100 K, from its state S1 alone, its lowest in free energy:
volume: 29.03 Å³/atom
r²SCAN+rVV10 gap: 2.334 eV
r²SCAN+rVV10 direct gap: 2.334 eV
gap in the hybrid: 3.793 eV
mean inverse hole mass: 0.49 per electron mass
mean inverse electron mass: 0.68 per electron mass
framework's ε∞: 3.99

Polymorph S2 at 200 K, from its state S2 alone, its lowest in free energy:
volume: 28.99 Å³/atom
r²SCAN+rVV10 gap: 2.349 eV
r²SCAN+rVV10 direct gap: 2.352 eV
gap in the hybrid: 3.808 eV
mean inverse hole mass: 0.42 per electron mass
mean inverse electron mass: 0.37 per electron mass

Polymorph S2 at 300 K, from its state S2 alone, its lowest in free energy:
volume: 28.99 Å³/atom
r²SCAN+rVV10 gap: 2.349 eV
r²SCAN+rVV10 direct gap: 2.352 eV
gap in the hybrid: 3.808 eV
mean inverse hole mass: 0.42 per electron mass
mean inverse electron mass: 0.37 per electron mass

Polymorph S2 at 450 K, from its state S2 alone, its lowest in free energy:
volume: 28.99 Å³/atom
r²SCAN+rVV10 gap: 2.349 eV
r²SCAN+rVV10 direct gap: 2.352 eV
gap in the hybrid: 3.808 eV
mean inverse hole mass: 0.42 per electron mass
mean inverse electron mass: 0.37 per electron mass

Polymorph S2 at 600 K, from its state S2 alone, its lowest in free energy:
volume: 28.99 Å³/atom
r²SCAN+rVV10 gap: 2.349 eV
r²SCAN+rVV10 direct gap: 2.352 eV
gap in the hybrid: 3.808 eV
mean inverse hole mass: 0.42 per electron mass
mean inverse electron mass: 0.37 per electron mass

Polymorph S2 at 750 K, from its state S4 alone, its lowest in free energy:
volume: 29.11 Å³/atom
r²SCAN+rVV10 gap: 2.346 eV
r²SCAN+rVV10 direct gap: 2.410 eV
gap in the hybrid: 3.799 eV
mean inverse hole mass: 0.42 per electron mass
mean inverse electron mass: 0.41 per electron mass

Polymorph S2 at 900 K, from its state S4 alone, its lowest in free energy:
volume: 29.11 Å³/atom
r²SCAN+rVV10 gap: 2.346 eV
r²SCAN+rVV10 direct gap: 2.410 eV
gap in the hybrid: 3.799 eV
mean inverse hole mass: 0.42 per electron mass
mean inverse electron mass: 0.41 per electron mass

Polymorph S2 at 1050 K, from its state S4 alone, its lowest in free energy:
volume: 29.11 Å³/atom
r²SCAN+rVV10 gap: 2.346 eV
r²SCAN+rVV10 direct gap: 2.410 eV
gap in the hybrid: 3.799 eV
mean inverse hole mass: 0.42 per electron mass
mean inverse electron mass: 0.41 per electron mass

Polymorph S2 at 1200 K, from its state S4 alone, its lowest in free energy:
volume: 29.11 Å³/atom
r²SCAN+rVV10 gap: 2.346 eV
r²SCAN+rVV10 direct gap: 2.410 eV
gap in the hybrid: 3.799 eV
mean inverse hole mass: 0.42 per electron mass
mean inverse electron mass: 0.41 per electron mass

Polymorph S2 at 1500 K, from its state S4 alone, its lowest in free energy:
volume: 29.11 Å³/atom
r²SCAN+rVV10 gap: 2.346 eV
r²SCAN+rVV10 direct gap: 2.410 eV
gap in the hybrid: 3.799 eV
mean inverse hole mass: 0.42 per electron mass
mean inverse electron mass: 0.41 per electron mass

Polymorph S2 at 1800 K, from its state S4 alone, its lowest in free energy:
volume: 29.11 Å³/atom
r²SCAN+rVV10 gap: 2.346 eV
r²SCAN+rVV10 direct gap: 2.410 eV
gap in the hybrid: 3.799 eV
mean inverse hole mass: 0.42 per electron mass
mean inverse electron mass: 0.41 per electron mass

Polymorph S6, which is taken as one ordered structure:
volume: 28.93 Å³/atom
r²SCAN+rVV10 gap: 2.335 eV
r²SCAN+rVV10 direct gap: 2.359 eV
gap in the hybrid: 3.783 eV
mean inverse hole mass: 0.48 per electron mass
mean inverse electron mass: 0.24 per electron mass

Polymorph F1 at 100 K: F1-1 99%. That is 1.0 effective orderings, and the weights are the potential's.
volume: 28.97 Å³/atom, spread 0.02 (28.97)
r²SCAN+rVV10 gap: 2.194 eV, spread 0.005 (2.194)
r²SCAN+rVV10 direct gap: 2.194 eV, spread 0.005 (2.194)
gap in the hybrid: 3.634 eV, spread 0.006 (3.634)
mean inverse hole mass: 0.64 per electron mass, spread 0.00 (0.64)
mean inverse electron mass: 0.35 per electron mass, spread 0.00 (0.35)

Polymorph F1 at 200 K: F1-1 92%, F1-6 7.7%. That is 1.2 effective orderings, and the weights are the potential's.
volume: 28.95 Å³/atom, spread 0.07 (28.95)
r²SCAN+rVV10 gap: 2.190 eV, spread 0.016 (2.190)
r²SCAN+rVV10 direct gap: 2.190 eV, spread 0.016 (2.190)
gap in the hybrid: 3.629 eV, spread 0.019 (3.629)
mean inverse hole mass: 0.64 per electron mass, spread 0.01 (0.64)
mean inverse electron mass: 0.35 per electron mass, spread 0.01 (0.35)

Polymorph F1 at 300 K: F1-1 82%, F1-6 16%, F1-15 2.0%. That is 1.4 effective orderings, and the weights are the potential's.
volume: 28.93 Å³/atom, spread 0.10 (28.93)
r²SCAN+rVV10 gap: 2.184 eV, spread 0.023 (2.184)
r²SCAN+rVV10 direct gap: 2.184 eV, spread 0.022 (2.184)
gap in the hybrid: 3.622 eV, spread 0.027 (3.622)
mean inverse hole mass: 0.64 per electron mass, spread 0.03 (0.64)
mean inverse electron mass: 0.35 per electron mass, spread 0.03 (0.35)

Polymorph F1 at 450 K: F1-1 67%, F1-6 24%, F1-15 9.1%. That is 2.0 effective orderings, and the weights are the potential's.
volume: 28.89 Å³/atom, spread 0.12 (28.89)
r²SCAN+rVV10 gap: 2.175 eV, spread 0.030 (2.175)
r²SCAN+rVV10 direct gap: 2.176 eV, spread 0.028 (2.176)
gap in the hybrid: 3.612 eV, spread 0.034 (3.612)
mean inverse hole mass: 0.65 per electron mass, spread 0.06 (0.65)
mean inverse electron mass: 0.33 per electron mass, spread 0.06 (0.33)

Polymorph F1 at 600 K: F1-1 54%, F1-6 26%, F1-15 18%, F1-51 2.2%. That is 2.6 effective orderings, and the weights are the potential's.
volume: 28.87 Å³/atom, spread 0.12 (28.87)
r²SCAN+rVV10 gap: 2.166 eV, spread 0.037 (2.166)
r²SCAN+rVV10 direct gap: 2.168 eV, spread 0.035 (2.168)
gap in the hybrid: 3.603 eV, spread 0.041 (3.603)
mean inverse hole mass: 0.67 per electron mass, spread 0.07 (0.67)
mean inverse electron mass: 0.31 per electron mass, spread 0.09 (0.31)

Polymorph F1 at 750 K: F1-1 44%, F1-6 26%, F1-15 25%, F1-51 4.9%. That is 3.1 effective orderings, and the weights are the potential's.
volume: 28.86 Å³/atom, spread 0.12 (28.86)
r²SCAN+rVV10 gap: 2.157 eV, spread 0.043 (2.157)
r²SCAN+rVV10 direct gap: 2.160 eV, spread 0.042 (2.160)
gap in the hybrid: 3.594 eV, spread 0.048 (3.594)
mean inverse hole mass: 0.68 per electron mass, spread 0.08 (0.68)
mean inverse electron mass: 0.30 per electron mass, spread 0.10 (0.30)

Polymorph F1 at 900 K: F1-1 37%, F1-15 31%, F1-6 24%, F1-51 8.0%. That is 3.4 effective orderings, and the weights are the potential's.
volume: 28.85 Å³/atom, spread 0.11 (28.85)
r²SCAN+rVV10 gap: 2.149 eV, spread 0.049 (2.149)
r²SCAN+rVV10 direct gap: 2.153 eV, spread 0.048 (2.153)
gap in the hybrid: 3.586 eV, spread 0.054 (3.586)
mean inverse hole mass: 0.69 per electron mass, spread 0.09 (0.69)
mean inverse electron mass: 0.28 per electron mass, spread 0.10 (0.28)

Polymorph F1 at 1050 K: F1-15 35%, F1-1 31%, F1-6 23%, F1-51 11%. That is 3.5 effective orderings, and the weights are the potential's.
volume: 28.85 Å³/atom, spread 0.11 (28.85)
r²SCAN+rVV10 gap: 2.142 eV, spread 0.054 (2.142)
r²SCAN+rVV10 direct gap: 2.147 eV, spread 0.052 (2.147)
gap in the hybrid: 3.578 eV, spread 0.060 (3.578)
mean inverse hole mass: 0.70 per electron mass, spread 0.09 (0.70)
mean inverse electron mass: 0.27 per electron mass, spread 0.10 (0.27)

Polymorph F1 at 1200 K: F1-15 37%, F1-1 27%, F1-6 21%, F1-51 14%. That is 3.6 effective orderings, and the weights are the potential's.
volume: 28.85 Å³/atom, spread 0.10 (28.85)
r²SCAN+rVV10 gap: 2.136 eV, spread 0.057 (2.136)
r²SCAN+rVV10 direct gap: 2.141 eV, spread 0.056 (2.141)
gap in the hybrid: 3.572 eV, spread 0.064 (3.572)
mean inverse hole mass: 0.71 per electron mass, spread 0.09 (0.71)
mean inverse electron mass: 0.26 per electron mass, spread 0.10 (0.26)

Polymorph F1 at 1500 K: F1-15 39%, F1-1 22%, F1-51 20%, F1-6 19%. That is 3.6 effective orderings, and the weights are the potential's.
volume: 28.85 Å³/atom, spread 0.10 (28.85)
r²SCAN+rVV10 gap: 2.126 eV, spread 0.062 (2.126)
r²SCAN+rVV10 direct gap: 2.131 eV, spread 0.062 (2.131)
gap in the hybrid: 3.561 eV, spread 0.070 (3.561)
mean inverse hole mass: 0.72 per electron mass, spread 0.09 (0.72)
mean inverse electron mass: 0.25 per electron mass, spread 0.10 (0.25)

Polymorph F1 at 1800 K: F1-15 40%, F1-51 25%, F1-1 18%, F1-6 17%. That is 3.5 effective orderings, and the weights are the potential's.
volume: 28.85 Å³/atom, spread 0.09 (28.85)
r²SCAN+rVV10 gap: 2.118 eV, spread 0.065 (2.118)
r²SCAN+rVV10 direct gap: 2.124 eV, spread 0.065 (2.124)
gap in the hybrid: 3.552 eV, spread 0.074 (3.552)
mean inverse hole mass: 0.72 per electron mass, spread 0.09 (0.72)
mean inverse electron mass: 0.24 per electron mass, spread 0.10 (0.24)

Polymorph S13 at 100 K, from its state S13 alone, its lowest in free energy:
volume: 29.09 Å³/atom
r²SCAN+rVV10 gap: 2.259 eV
r²SCAN+rVV10 direct gap: 2.272 eV
gap in the hybrid: 3.728 eV
mean inverse hole mass: 0.42 per electron mass
mean inverse electron mass: 0.66 per electron mass

Polymorph S13 at 200 K, from its state S13 alone, its lowest in free energy:
volume: 29.09 Å³/atom
r²SCAN+rVV10 gap: 2.259 eV
r²SCAN+rVV10 direct gap: 2.272 eV
gap in the hybrid: 3.728 eV
mean inverse hole mass: 0.42 per electron mass
mean inverse electron mass: 0.66 per electron mass

Polymorph S13 at 300 K, from its state S13 alone, its lowest in free energy:
volume: 29.09 Å³/atom
r²SCAN+rVV10 gap: 2.259 eV
r²SCAN+rVV10 direct gap: 2.272 eV
gap in the hybrid: 3.728 eV
mean inverse hole mass: 0.42 per electron mass
mean inverse electron mass: 0.66 per electron mass

Polymorph S13 at 450 K, from its state S19 alone, its lowest in free energy:
volume: 29.18 Å³/atom
r²SCAN+rVV10 gap: 2.329 eV
r²SCAN+rVV10 direct gap: 2.341 eV
gap in the hybrid: 3.800 eV
mean inverse hole mass: 0.45 per electron mass
mean inverse electron mass: 0.48 per electron mass

Polymorph S13 at 600 K, from its state S19 alone, its lowest in free energy:
volume: 29.18 Å³/atom
r²SCAN+rVV10 gap: 2.329 eV
r²SCAN+rVV10 direct gap: 2.341 eV
gap in the hybrid: 3.800 eV
mean inverse hole mass: 0.45 per electron mass
mean inverse electron mass: 0.48 per electron mass

Polymorph S13 at 750 K, from its state S19 alone, its lowest in free energy:
volume: 29.18 Å³/atom
r²SCAN+rVV10 gap: 2.329 eV
r²SCAN+rVV10 direct gap: 2.341 eV
gap in the hybrid: 3.800 eV
mean inverse hole mass: 0.45 per electron mass
mean inverse electron mass: 0.48 per electron mass

Polymorph S13 at 900 K, from its state S19 alone, its lowest in free energy:
volume: 29.18 Å³/atom
r²SCAN+rVV10 gap: 2.329 eV
r²SCAN+rVV10 direct gap: 2.341 eV
gap in the hybrid: 3.800 eV
mean inverse hole mass: 0.45 per electron mass
mean inverse electron mass: 0.48 per electron mass

Polymorph S13 at 1050 K, from its state S19 alone, its lowest in free energy:
volume: 29.18 Å³/atom
r²SCAN+rVV10 gap: 2.329 eV
r²SCAN+rVV10 direct gap: 2.341 eV
gap in the hybrid: 3.800 eV
mean inverse hole mass: 0.45 per electron mass
mean inverse electron mass: 0.48 per electron mass

Polymorph S13 at 1200 K, from its state S19 alone, its lowest in free energy:
volume: 29.18 Å³/atom
r²SCAN+rVV10 gap: 2.329 eV
r²SCAN+rVV10 direct gap: 2.341 eV
gap in the hybrid: 3.800 eV
mean inverse hole mass: 0.45 per electron mass
mean inverse electron mass: 0.48 per electron mass

Polymorph S13 at 1500 K, from its state S19 alone, its lowest in free energy:
volume: 29.18 Å³/atom
r²SCAN+rVV10 gap: 2.329 eV
r²SCAN+rVV10 direct gap: 2.341 eV
gap in the hybrid: 3.800 eV
mean inverse hole mass: 0.45 per electron mass
mean inverse electron mass: 0.48 per electron mass

Polymorph S13 at 1800 K, from its state S19 alone, its lowest in free energy:
volume: 29.18 Å³/atom
r²SCAN+rVV10 gap: 2.329 eV
r²SCAN+rVV10 direct gap: 2.341 eV
gap in the hybrid: 3.800 eV
mean inverse hole mass: 0.45 per electron mass
mean inverse electron mass: 0.48 per electron mass

Polymorph S25, which is taken as one ordered structure:
volume: 28.86 Å³/atom
r²SCAN+rVV10 gap: 2.391 eV
r²SCAN+rVV10 direct gap: 2.449 eV
gap in the hybrid: 3.852 eV
mean inverse hole mass: 0.56 per electron mass
mean inverse electron mass: 0.10 per electron mass

Polymorph S27, which is taken as one ordered structure:
volume: 29.08 Å³/atom
r²SCAN+rVV10 gap: 2.444 eV
r²SCAN+rVV10 direct gap: 2.475 eV
gap in the hybrid: 3.945 eV
mean inverse hole mass: 0.23 per electron mass
mean inverse electron mass: 0.33 per electron mass

Polymorph S37 at 100 K, from its state S32 alone, its lowest in free energy:
volume: 29.41 Å³/atom
r²SCAN+rVV10 gap: 2.288 eV
r²SCAN+rVV10 direct gap: 2.288 eV
gap in the hybrid: 3.738 eV
mean inverse hole mass: 0.45 per electron mass
mean inverse electron mass: 0.43 per electron mass

Polymorph S37 at 200 K, from its state S32 alone, its lowest in free energy:
volume: 29.41 Å³/atom
r²SCAN+rVV10 gap: 2.288 eV
r²SCAN+rVV10 direct gap: 2.288 eV
gap in the hybrid: 3.738 eV
mean inverse hole mass: 0.45 per electron mass
mean inverse electron mass: 0.43 per electron mass

Polymorph S37 at 300 K, from its state S37 alone, its lowest in free energy:
volume: 29.38 Å³/atom
r²SCAN+rVV10 gap: 2.266 eV
r²SCAN+rVV10 direct gap: 2.266 eV
gap in the hybrid: 3.712 eV
mean inverse hole mass: 0.54 per electron mass
mean inverse electron mass: 0.29 per electron mass

Polymorph S37 at 450 K, from its state S37 alone, its lowest in free energy:
volume: 29.38 Å³/atom
r²SCAN+rVV10 gap: 2.266 eV
r²SCAN+rVV10 direct gap: 2.266 eV
gap in the hybrid: 3.712 eV
mean inverse hole mass: 0.54 per electron mass
mean inverse electron mass: 0.29 per electron mass

Polymorph S37 at 600 K, from its state S37 alone, its lowest in free energy:
volume: 29.38 Å³/atom
r²SCAN+rVV10 gap: 2.266 eV
r²SCAN+rVV10 direct gap: 2.266 eV
gap in the hybrid: 3.712 eV
mean inverse hole mass: 0.54 per electron mass
mean inverse electron mass: 0.29 per electron mass

Polymorph S37 at 750 K, from its state S37 alone, its lowest in free energy:
volume: 29.38 Å³/atom
r²SCAN+rVV10 gap: 2.266 eV
r²SCAN+rVV10 direct gap: 2.266 eV
gap in the hybrid: 3.712 eV
mean inverse hole mass: 0.54 per electron mass
mean inverse electron mass: 0.29 per electron mass

Polymorph S37 at 900 K, from its state S37 alone, its lowest in free energy:
volume: 29.38 Å³/atom
r²SCAN+rVV10 gap: 2.266 eV
r²SCAN+rVV10 direct gap: 2.266 eV
gap in the hybrid: 3.712 eV
mean inverse hole mass: 0.54 per electron mass
mean inverse electron mass: 0.29 per electron mass

Polymorph S37 at 1050 K, from its state S37 alone, its lowest in free energy:
volume: 29.38 Å³/atom
r²SCAN+rVV10 gap: 2.266 eV
r²SCAN+rVV10 direct gap: 2.266 eV
gap in the hybrid: 3.712 eV
mean inverse hole mass: 0.54 per electron mass
mean inverse electron mass: 0.29 per electron mass

Polymorph S37 at 1200 K, from its state S37 alone, its lowest in free energy:
volume: 29.38 Å³/atom
r²SCAN+rVV10 gap: 2.266 eV
r²SCAN+rVV10 direct gap: 2.266 eV
gap in the hybrid: 3.712 eV
mean inverse hole mass: 0.54 per electron mass
mean inverse electron mass: 0.29 per electron mass

Polymorph S37 at 1500 K, from its state S37 alone, its lowest in free energy:
volume: 29.38 Å³/atom
r²SCAN+rVV10 gap: 2.266 eV
r²SCAN+rVV10 direct gap: 2.266 eV
gap in the hybrid: 3.712 eV
mean inverse hole mass: 0.54 per electron mass
mean inverse electron mass: 0.29 per electron mass

Polymorph S37 at 1800 K, from its state S37 alone, its lowest in free energy:
volume: 29.38 Å³/atom
r²SCAN+rVV10 gap: 2.266 eV
r²SCAN+rVV10 direct gap: 2.266 eV
gap in the hybrid: 3.712 eV
mean inverse hole mass: 0.54 per electron mass
mean inverse electron mass: 0.29 per electron mass

Polymorph S35, which is taken as one ordered structure:
volume: 29.45 Å³/atom
r²SCAN+rVV10 gap: 2.337 eV
r²SCAN+rVV10 direct gap: 2.337 eV
gap in the hybrid: 3.869 eV
mean inverse hole mass: 0.26 per electron mass
mean inverse electron mass: 0.60 per electron mass

Polymorph S156, which is taken as one ordered structure:
volume: 28.44 Å³/atom
r²SCAN+rVV10 gap: 2.451 eV
r²SCAN+rVV10 direct gap: 2.497 eV
gap in the hybrid: 3.971 eV
mean inverse hole mass: 0.22 per electron mass
mean inverse electron mass: 0.48 per electron mass

Polymorph S153, which is taken as one ordered structure:
volume: 28.42 Å³/atom
r²SCAN+rVV10 gap: 2.391 eV
r²SCAN+rVV10 direct gap: 2.411 eV
gap in the hybrid: 3.875 eV
mean inverse hole mass: 0.28 per electron mass
mean inverse electron mass: 0.55 per electron mass

Polymorph S168, which is taken as one ordered structure:
volume: 28.61 Å³/atom
r²SCAN+rVV10 gap: 2.442 eV
r²SCAN+rVV10 direct gap: 2.475 eV
gap in the hybrid: 3.966 eV
mean inverse hole mass: 0.25 per electron mass
mean inverse electron mass: 0.45 per electron mass

Polymorph S192, which is taken as one ordered structure:
volume: 28.12 Å³/atom
r²SCAN+rVV10 gap: 2.652 eV
r²SCAN+rVV10 direct gap: 2.686 eV
gap in the hybrid: 4.183 eV
mean inverse hole mass: 0.10 per electron mass
mean inverse electron mass: 0.35 per electron mass

The average r²SCAN+rVV10 gap of polymorph F1 at 300 K, as each ordering's share times its value:
F1-1: 0.8187 × 2.195 = 1.7968
F1-6: 0.1606 × 2.136 = 0.3431
F1-15: 0.0204 × 2.141 = 0.0437
The sum is 2.1835 over shares of 0.9997, which gives 2.184 eV.

The average r²SCAN+rVV10 gap of polymorph F1 at 900 K, as each ordering's share times its value:
F1-1: 0.3672 × 2.195 = 0.8059
F1-15: 0.3082 × 2.141 = 0.6599
F1-6: 0.2444 × 2.136 = 0.5221
F1-51: 0.0803 × 2.009 = 0.1613
The sum is 2.1491 over shares of 1.0001, which gives 2.149 eV.

The mean density of states of polymorph F1 at 300 K, per eV and atom, every 0.2 eV from -8 eV, with each ordering's valence top or Fermi level at 0:
0.03 0.17 0.06 0.24 0.34 0.49 0.39 0.05 0.02 0.17 0.04 0.00 0.00 0.12 0.10 0.17 0.35 0.50 0.77 0.95 1.13 1.08 1.11 1.13 1.12 1.21 1.32 1.38 1.42 1.50 1.64 1.68 1.44 0.94 0.46 0.64 0.51 0.50 0.55 0.20 0.09 0.00 0.00 0.00 0.00 0.00 0.00 0.00 0.00 0.00 0.01 0.16 0.15 0.12 0.15 0.11 0.23 0.39 0.36 0.17 0.26 0.36 0.42 0.54 0.67 0.69 0.62 0.61 0.59 0.54 0.45 0.16 0.04 0.20 0.23 0.29 0.44 0.47 0.48

The mean density of states of polymorph F1 at 900 K, per eV and atom, every 0.2 eV from -8 eV, with each ordering's valence top or Fermi level at 0:
0.08 0.14 0.10 0.24 0.39 0.52 0.28 0.05 0.06 0.11 0.03 0.00 0.00 0.13 0.12 0.24 0.38 0.54 0.81 0.99 1.14 1.14 1.10 1.17 1.13 1.23 1.35 1.38 1.44 1.52 1.65 1.63 1.27 0.77 0.50 0.65 0.51 0.53 0.44 0.18 0.08 0.00 0.00 0.00 0.00 0.00 0.00 0.00 0.00 0.00 0.04 0.19 0.16 0.13 0.10 0.11 0.26 0.37 0.34 0.21 0.32 0.39 0.45 0.55 0.65 0.65 0.61 0.61 0.58 0.51 0.40 0.14 0.11 0.20 0.27 0.35 0.44 0.46 0.45

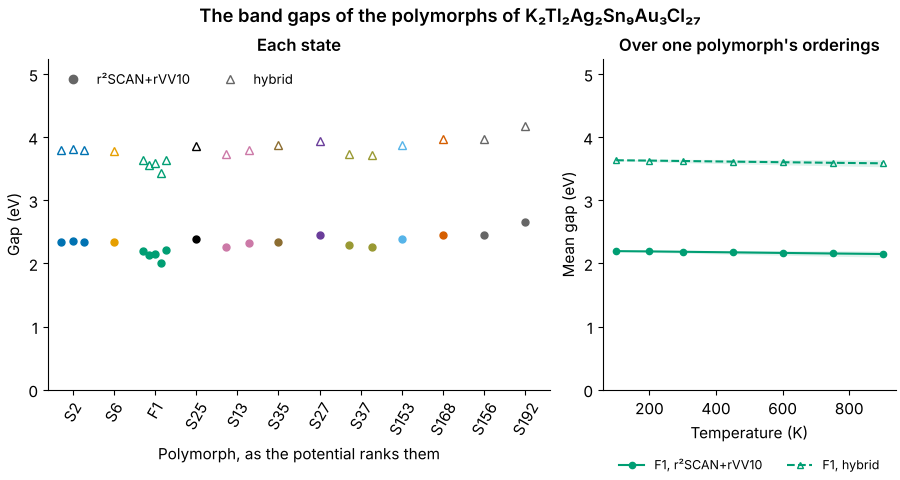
Left, the gaps of each polymorph's states that have DFT, with the hybrid's as triangles; in r²SCAN+rVV10 S2 has 2.33 to 2.35 eV. Right, each polymorph with shared sites averaged over its own static orderings alone, with their spread shaded. In r²SCAN+rVV10 F1 has 2.18 eV at 300 K and 2.15 at 900 K.

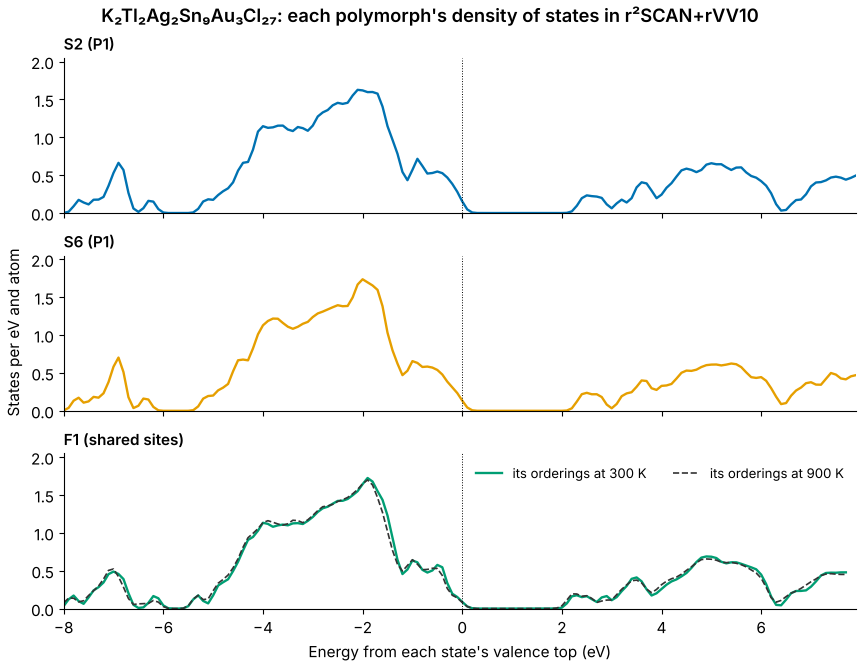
The density of states of S2, S6 and F1, the lowest 3 polymorphs in the potential at 300 K that have DFT. F1 is averaged over its own static orderings, as weighted at 300 and 900 K. Each state's valence top is put at 0, and each is smeared by 0.1 eV.
